# Surface energies, cleavage and equilibrium shape: Ce2Zn3Te4F6, polymorph S1

The nominal charges in Ce2Zn3Te4F6 are Ce +4, Zn +2, Te -2 and F -1.

## Set-up

The slabs are cut from polymorph S1, as DFT relaxed it. Some spins start up and the others down, as in the crystal's lowest order. No other order or filling of the orbitals was tried in the slabs. U is 5.2 eV on Ce, as calculated for this crystal. The crystal's cell and atoms were relaxed without U, and are kept. Miller indices refer to the conventional P2_1 cell with a = 13.080, b = 7.289 and c = 14.857 Å, α = 90.0°, β = 113.3° and γ = 90.0°.

A face's energy γ is what it costs to make a unit of its area, found from a slab with two faces: γ = (E_slab − N e_crystal)/2A, where the slab has N atoms and A is the area of one side. It sets which faces a crystal shows, where it cleaves, and how much small particles or thin films pay for their surface.

The many faces and cuts are ranked first in PET-OMat, an open machine-learned potential trained on PBE and PBE+U, with the D3 dispersion correction added. The faces tried are the lattice's densest planes and those whose planes of atoms lie furthest apart. Each is cut between every two planes of atoms, through a plane whose atoms can be shared between the two sides, and along the path that breaks the weakest bonds, which needn't be flat. Every slab has the crystal's own composition. The lowest cuts are relaxed with their middle held, first in their own symmetry and then after a random shake of 0.1 Å.

## The ranking in PET-OMat

| Face | Spacing of lattice planes (Å) | Widest empty space between planes of atoms (Å) | Faces of its kind, with their opposites |
| --- | --- | --- | --- |
| (001) | 13.64 | 0.80 | 2 |
| (100) | 12.01 | 1.76 | 2 |
| (1 0 −1) | 11.57 | 0.78 | 2 |
| (101) | 7.64 | 1.08 | 2 |
| (1 0 −2) | 7.30 | 0.45 | 2 |
| (010) | 7.29 | 1.07 | 2 |
| (2 0 −1) | 6.53 | 0.45 | 2 |
| (011) | 6.43 | 0.28 | 4 |
| (110) | 6.23 | 0.65 | 4 |
| (1 1 −1) | 6.17 | 0.54 | 4 |

For the cuts that were relaxed the program returned the following, with energies in J/m². Each relaxation has at most 90 steps, and a shake is kept only if it gains over 0.02 J/m² and 4%. A result is rejected if an atom moves over 3 Å, atoms come too close, the slab swells by 2.4 Å or its surface energy falls below −0.03 J/m², which may also drop a real reconstruction. Broken bonds are counted for one surface cell, whose area is given. A bond's cutoff is put in the widest gap among that pair's distances in the crystal, between 1.15 and 1.4 times the shortest, which gives 2.89 Å for Ce–F, 4.02 Å for Ce–Te, 3.75 Å for Te–Te, 3.28 Å for Zn–Te and 2.68 Å for Zn–F.

| Face | Atoms | Area (Å²) | Like sides | Broken bonds | Largest move (Å) | As cut | Relaxed | Shaken |
| --- | --- | --- | --- | --- | --- | --- | --- | --- |
| (100) | 60 | 108.3 | no | 2 Zn–F, 3 Ce–Te | 0.58 | 0.261 | 0.208 | 0.208 |
| (100) | 120 | 216.6 | no | 2 Ce–F, 3 Zn–F, 6 Ce–Te | 0.61 | 0.371 | 0.295 | 0.295 |
| (2 0 −1) | 120 | 199.2 | yes | 10 Ce–F, 2 Ce–Te, 6 Zn–Te | 2.59 | 0.837 | 0.367 | 0.367 |
| (2 0 −1) | 120 | 199.2 | yes | 6 Ce–F, 2 Ce–Te, 6 Zn–Te | 0.89 | 0.568 | 0.367 | 0.368 |
| (100) | 60 | 108.3 | no | 2 Te–Te, 2 Ce–Te, 2 Zn–Te, 2 Zn–F | 1.01 | 0.500 | 0.375 | 0.375 |
| (100) | 60 | 108.3 | no | 1 Ce–Te, 6 Zn–Te | 1.00 | 0.609 | 0.394 | 0.394 |
| (100) | 60 | 108.3 | no | 1 Zn–F, 2 Ce–F, 3 Ce–Te | 0.55 | 0.493 | 0.397 | 0.398 |
| (101) | 120 | 170.3 | no | 6 Zn–Te, 1 Ce–Te, 6 Ce–F | 0.90 | 0.608 | 0.411 | 0.411 |
| (2 0 −1) | 120 | 199.2 | no | 6 Zn–Te, 3 Ce–Te, 1 Zn–F, 6 Ce–F, 2 Te–Te | 2.73 | 0.662 | 0.412 (cut to 40 steps, as more were rejected) | rejected |
| (101) | 120 | 170.3 | yes | 6 Ce–F, 2 Ce–Te, 6 Zn–Te | 0.90 | 0.645 | 0.429 (cut to 15 steps, as more were rejected) | rejected |
| (1 0 −1) | 60 | 112.5 | yes | 4 Te–Te, 6 Zn–Te, 6 Ce–F | 1.90 | 1.068 | 0.429 | 0.429 |
| (110) | 120 | 208.8 | no | 7 Zn–Te, 3 Zn–F, 8 Ce–F, 4 Te–Te | 1.75 | 0.723 | 0.432 | 0.432 |
| (010) | 120 | 178.5 | no | 9 Ce–F, 6 Zn–Te, 3 Te–Te | 1.88 | 0.742 | 0.445 | 0.445 |
| (100) | 60 | 108.3 | yes | 8 Zn–Te | 0.98 | 0.732 | 0.453 | 0.453 |
| (010) | 120 | 178.5 | no | 8 Ce–F, 6 Zn–Te, 3 Te–Te | 2.01 | 0.695 | 0.474 | 0.474 |
| (1 1 −1) | 120 | 211.0 | no | 7 Zn–Te, 2 Ce–Te, 12 Ce–F, 3 Te–Te | 1.58 | 0.768 | 0.482 | 0.482 |
| (1 1 −1) | 120 | 211.0 | no | 12 Ce–F, 7 Zn–Te, 3 Te–Te | 0.91 | 0.726 | 0.489 | 0.489 |
| (010) | 120 | 178.5 | no | 10 Ce–F, 6 Zn–Te, 3 Te–Te | 2.14 | 0.868 | 0.494 | 0.494 |
| (1 1 −1) | 120 | 211.0 | no | 7 Zn–Te, 1 Ce–Te, 12 Ce–F, 3 Te–Te | 1.85 | 0.781 | 0.497 | 0.497 |
| (1 1 −1) | 120 | 211.0 | no | 8 Zn–Te, 12 Ce–F, 3 Te–Te, 1 Ce–Te | 1.62 | 0.777 | 0.504 | 0.504 |
| (001) | 120 | 190.7 | no | 5 Te–Te, 8 Zn–Te, 12 Ce–F | 2.91 | 0.853 | 0.507 | 0.507 |
| (1 0 −1) | 60 | 112.5 | no | 4 Te–Te, 2 Zn–Te, 6 Ce–F | 1.06 | 0.737 | 0.517 | 0.517 |
| (001) | 60 | 95.3 | no | 4 Zn–Te, 3 Te–Te, 6 Ce–F | 0.61 | 0.758 | 0.522 | 0.522 |
| (1 0 −1) | 60 | 112.5 | no | 6 Ce–F, 2 Ce–Te, 4 Zn–Te | 1.13 | 0.839 | 0.529 (cut to 40 steps, as more were rejected) | rejected |
| (110) | 120 | 208.8 | no | 4 Te–Te, 8 Zn–Te, 2 Zn–F, 8 Ce–F | 1.96 | 0.712 | 0.529 | 0.529 |
| (1 0 −1) | 60 | 112.5 | yes | 6 Zn–Te, 6 Te–Te, 6 Ce–F | 1.80 | 0.788 | 0.530 | 0.530 |
| (011) | 120 | 202.4 | no | 8 Zn–Te, 12 Ce–F, 3 Te–Te | 2.19 | 0.869 | 0.574 | 0.542 |
| (1 0 −1) | 60 | 112.5 | no | 6 Ce–F, 2 Ce–Te, 4 Zn–Te | 0.98 | 0.890 | 0.566 | 0.566 |
| (011) | 120 | 202.4 | no | 12 Ce–F, 8 Zn–Te, 3 Te–Te | 1.87 | 0.851 | 0.570 | 0.570 |
| (110) | 120 | 208.8 | no | 10 Ce–F, 3 Te–Te, 6 Ce–Te, 6 Zn–Te | 1.62 | 0.905 | 0.573 | 0.573 |
| (001) | 60 | 95.3 | no | 6 Ce–F, 4 Zn–Te | 0.90 | 0.869 | 0.580 | 0.580 |
| (1 0 −2) | 120 | 178.2 | no | 8 Zn–Te, 12 Ce–F, 1 Ce–Te | 0.99 | 0.878 | 0.584 | 0.584 |
| (001) | 60 | 95.3 | no | 4 Te–Te, 1 Ce–Te, 2 Zn–Te, 6 Ce–F | 1.13 | 0.890 | 0.591 | 0.591 |
| (1 0 −2) | 120 | 178.2 | yes | 8 Zn–Te, 12 Ce–F | 0.73 | 0.916 | 0.595 | 0.595 |
| (011) | 120 | 202.4 | no | 12 Ce–F, 8 Zn–Te, 1 Zn–F, 3 Te–Te | 1.65 | 0.892 | 0.599 | 0.599 |
| (001) | 60 | 95.3 | no | 6 Ce–F, 4 Zn–Te | 0.76 | 0.893 | 0.601 | 0.601 |
| (1 0 −2) | 120 | 178.2 | no | 12 Ce–F, 6 Zn–Te, 4 Te–Te | 0.77 | 0.878 | 0.608 | 0.608 |
| (1 0 −2) | 120 | 178.2 | yes | 8 Zn–Te, 4 Te–Te, 12 Ce–F | 1.45 | 1.005 | 0.618 | 0.618 |
| (001) | 60 | 95.3 | yes | 6 Zn–Te, 6 Ce–F | 0.81 | 0.942 | 0.654 | 0.654 |
| (110) | 120 | 208.8 | no | 11 Ce–F, 3 Ce–Te, 4 Te–Te, 8 Zn–Te | 2.44 | 1.085 | 0.659 | 0.659 |
| (011) | 120 | 202.4 | no | 6 Te–Te, 6 Zn–Te, 2 Ce–Te, 12 Ce–F | 1.14 | 0.915 | 0.666 | 0.666 |

A face's best cut is its lowest, though a tie within 5% goes to one with like sides, and then to the one with fewest atoms. The whole ranking took 6 minutes on a machine with 16 CPU cores.

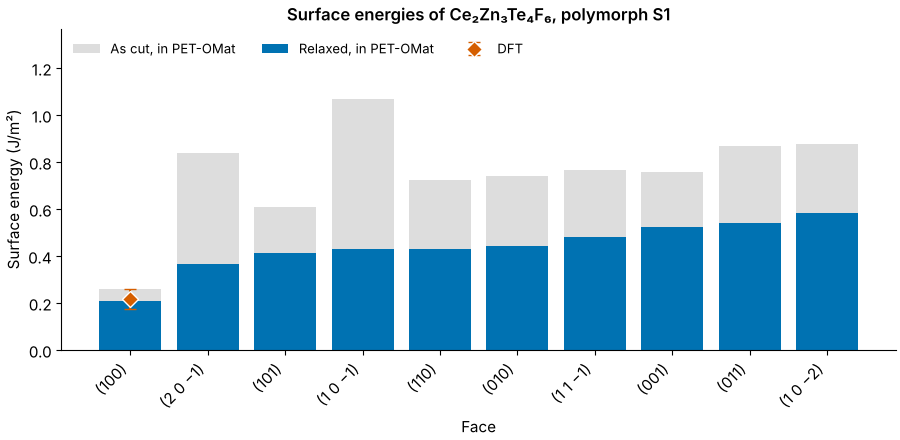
The energy of each face's best cut, before and after relaxing in PET-OMat, and in DFT for the faces that were run there, with their numerical errors where those are larger than the markers.

## The equilibrium shape

By Wulff's construction, the shape of least surface energy for its volume has each face at a distance from the centre in proportion to its γ. A face whose plane lies outside the others' doesn't appear. Where a slab's sides differ, both get their mean energy.

| Face | γ (J/m²) | Share of the area |
| --- | --- | --- |
| (100) | 0.208 | 44% |
| (2 0 −1) | 0.367 | none |
| (101) | 0.411 | 2% |
| (1 0 −1) | 0.429 | 12% |
| (110) | 0.432 | 10% |
| (010) | 0.445 | 7% |
| (1 1 −1) | 0.482 | 13% |
| (001) | 0.522 | 9% |
| (011) | 0.542 | 4% |
| (1 0 −2) | 0.584 | none |

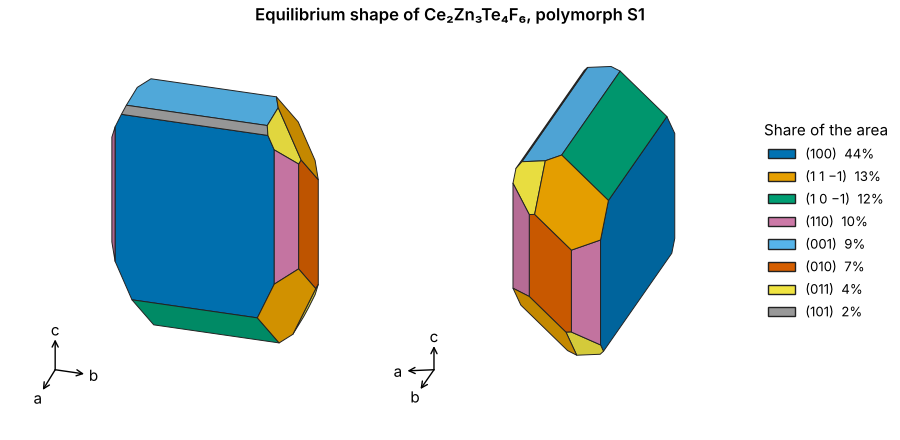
The equilibrium shape by Wulff's construction from PET-OMat's surface energies, seen from two directions. Faces that symmetry makes equal share a colour with their opposites, and the arrows are the cell's edges.

The mean over the area is Σ share × γ = 0.352 J/m², and the faces' spread about it is 37% of that. With the distances in units of γ, the shape has an area of 2.814 and a volume of 0.3303, so its shape factor A/V^(2/3) is 5.89, against (36π)^(1/3) = 4.84 for a sphere. The crystal has 21.68 Å³ an atom, so a particle whose volume is that of a cube of side L has a surface energy per atom of 21.98 meV/Å² × 5.89 × 21.68 Å³/L, which is 56 meV for 5 nm, 14 meV for 20 nm and 3 meV for 100 nm.

## Slabs in DFT

The face (100) is calculated in r²SCAN+rVV10+U, in VASP with a 600 eV cutoff. Each run starts from PET-OMat's slab. After each DFT point, the next geometry is the least of PET-OMat's energy with its slope corrected to DFT's forces, within 0.2 Å.

### The (100) face

The slab has 60 atoms in 1 repeat of the crystal, and as cut is 10.4 Å thick between its outermost atoms, with 15.6 Å of vacuum. Its surface cell is 7.289 by 14.857 Å at 90.0°, with an area of 108.30 Å², and its k-mesh is 3×2×1. The cut breaks 2 Zn–F bonds and 3 Ce–Te bonds in each surface cell. For speed the projectors are applied in real space, here and in the crystal's run. Its two sides differ, so a dipole correction is applied, and the energy is the mean of the two. The 18 atoms nearest the middle are held.

The crystal itself is calculated first, in a cell with the same surface vectors and a 3×2×2 mesh, so that errors of the mesh cancel. VASP printed:

```
  FREE ENERGIE OF THE ION-ELECTRON SYSTEM (eV)
  ---------------------------------------------------
  free  energy   TOTEN  =      -962.25645748 eV

  energy  without entropy=     -962.25645748  energy(sigma->0) =     -962.25645748

 POSITION                                       TOTAL-FORCE (eV/Angst)
 -----------------------------------------------------------------------------------
      4.30861     17.14219      5.45809         0.008158      0.014957     -0.073468
      2.85361      9.84013      7.10750        -0.001089     -0.057948      0.254241
      0.72224      4.35004      6.97446         0.050736     -0.074520      0.084316
      0.68424     11.53035      6.64708         0.022894     -0.066982      0.059835
      5.29138     11.50775      6.60049        -0.034411      0.019129      0.061262
      5.30048      8.05314      6.48143         0.026189      0.062662      0.067841
      4.32892     13.67609      5.36602         0.022894      0.066982     -0.059835
      0.66392      8.06424      6.55501         0.008158     -0.014957      0.073468
      1.59889      6.01651      5.05758         0.031253      0.040434     -0.090329
      6.77012      7.80528      4.14749        -0.002278     -0.081484     -0.088734
      5.24791     15.31278      7.24642         0.067136      0.014700      0.094645
      4.36692      5.99911      5.03864         0.050736      0.074520     -0.084316
      1.60322      9.89366      4.76668         0.067136     -0.014700     -0.094645
      5.24358      4.33264      6.95553         0.031253     -0.040434      0.090329
      6.78518     11.93430      4.27657         0.029202      0.030409     -0.120834
      3.01318      6.24472      7.32430        -0.006399      0.079908      0.244271
      3.12544     17.40116      7.86561        -0.002278      0.081484      0.088734
      0.71193     15.33322      7.20689        -0.048909     -0.031830      0.089214
      6.65787      4.10443      4.68880        -0.006399     -0.079908     -0.244271
      1.65580     17.15329      5.53167         0.026189     -0.062662     -0.067841
      1.64670     13.69868      5.41261        -0.034411     -0.019129     -0.061262
      6.49829     15.36630      4.90560        -0.001089      0.057948     -0.254241
      4.35661      9.87322      4.80621        -0.048909      0.031830     -0.089214
      3.14050     13.27214      7.73653         0.029202     -0.030409      0.120834
      0.25050      7.69751      2.17460        -0.013012      0.005955     -0.003549
      0.32057     11.94897      2.34282         0.003949     -0.016393      0.013648
      3.86619      5.95233      1.21834         0.011146      0.000274      0.002128
      3.66354     10.13011      1.19613        -0.001874     -0.018817     -0.004361
      6.52676     10.54203     10.68081        -0.021084     -0.005708      0.010853
      3.96525     13.25746      9.67028         0.003949      0.016393     -0.013648
      0.22151     19.25410     10.79476         0.011146     -0.000274     -0.002128
      0.71045      3.23507      0.87777         0.027137      0.006626      0.008068
      2.88208     14.66440      1.33229        -0.021084      0.005708     -0.010853
      4.35513      7.11408     11.13533         0.027137     -0.006626     -0.008068
      0.01886     15.07632     10.81697        -0.001874      0.018817      0.004361
      3.89518     17.50892      9.83850        -0.013012     -0.005955      0.003549
      4.40717      9.30981      9.71716         0.040601      0.030692      0.044901
      2.73019     15.31709     10.71265         0.006586      0.029311      0.004202
      0.90925      8.46952     10.25739         0.034187     -0.021282     -0.047414
      2.81230      4.85564     10.68470        -0.017460     -0.013172      0.020559
      6.40778     13.97413      1.18507        -0.009099      0.002633      0.001647
      2.77172      3.92579      2.48366        -0.037151     -0.043905     -0.024296
      2.81708      7.97892      2.43453        -0.014201      0.059612     -0.058886
      6.37487      9.88934      1.30045         0.006586     -0.029311     -0.004202
      6.46177     17.22751      9.57857        -0.014201     -0.059612      0.058886
      6.41640      6.42336      9.52944        -0.037151      0.043905      0.024296
      6.52549     12.92763      9.52761        -0.034822     -0.001107      0.032157
      2.76310     11.23231     10.82803        -0.009099     -0.002633     -0.001647
      6.45699      5.49351      1.32840        -0.017460      0.013172     -0.020559
      2.88081     12.27881      2.48549        -0.034822      0.001107     -0.032157
      4.55394      1.87963      1.75571         0.034187      0.021282      0.047414
      0.76249      1.03934      2.29594         0.040601     -0.030692     -0.044901
      6.64872      9.82308      5.50845        -0.040916      0.024937      0.127278
      2.98027      7.97057      5.76225        -0.022207     -0.084313     -0.243740
      2.98421      4.28654      6.10185        -0.030094     -0.199517      0.043306
      6.62844     13.52270      6.21172        -0.024168     -0.005104      0.159179
      6.62495     17.23586      6.25085        -0.022207      0.084313      0.243740
      3.00404     15.38336      6.50465        -0.040916     -0.024937     -0.127278
      2.98376     11.68374      5.80138        -0.024168      0.005104     -0.159179
      6.62889      6.06261      5.91125        -0.030094      0.199517     -0.043306
 -----------------------------------------------------------------------------------
    total drift:                               -0.079508      0.001180     -0.000717
```

Its 60 atoms have −962.2565 eV, or −16.03761 eV each, and its largest force is 0.261 eV/Å. Those leftover forces are taken off the slab's, and the work that they do is added back to its energy, so that only the face moves the atoms.

The slab's point 1:

```
       N       E                     dE             d eps       ncg     rms          rms(c)
DAV:   1    -0.959300438741E+03   -0.95930E+03   -0.63213E-03  6975   0.640E-01    0.751E-02
DAV:   2    -0.959300502615E+03   -0.63874E-04   -0.95722E-04  5910   0.184E-01    0.710E-02
DAV:   3    -0.959300485889E+03    0.16726E-04   -0.10898E-04  4815   0.820E-02    0.678E-02
DAV:   4    -0.959300451593E+03    0.34296E-04   -0.11365E-04  4575   0.366E-01    0.469E-02
DAV:   5    -0.959300531929E+03   -0.80337E-04   -0.51221E-04  5145   0.548E-01
   1 F= -.95930053E+03 E0= -.95930053E+03  d E =-.739486E-33  mag=    -2.0000

  FREE ENERGIE OF THE ION-ELECTRON SYSTEM (eV)
  ---------------------------------------------------
  free  energy   TOTEN  =      -959.30053193 eV

  energy  without entropy=     -959.30053193  energy(sigma->0) =     -959.30053193

 dipolmoment           0.000000      0.000000      0.100981 electrons x Angstroem

 POSITION                                       TOTAL-FORCE (eV/Angst)
 -----------------------------------------------------------------------------------
      6.71353      7.83806      7.77705        -0.104000     -0.131599      0.122150
      6.71281     11.89858      7.95703        -0.087235      0.147955      0.111292
      6.65966      4.10396      8.29158        -0.013236     -0.131805     -0.140724
      1.67665      9.86186      8.33424         0.173922     -0.017272     -0.009660
      4.29514      9.84735      8.37222        -0.131298      0.025480     -0.016432
      6.57515      0.53139      8.49314         0.051182      0.140881     -0.193975
      4.31869      6.00802      8.61405        -0.039941     -0.006050      0.010909
      1.64817      6.02695      8.63635         0.070457     -0.040709      0.009789
      4.32192     13.62389      8.96559        -0.060557      0.066120     -0.008105
      1.69487     13.62923      8.99833         0.022940      0.032569     -0.008654
      4.31242      2.29993      9.09257        -0.009371      0.016026     -0.009997
      1.68243      2.32566      9.13767         0.036605     -0.078196     -0.025163
      5.27694      8.06375     10.09168        -0.026011      0.049706      0.116167
      0.66886      8.06520     10.14575         0.064093     -0.022502      0.116054
      5.27428     11.44434     10.24129        -0.031540      0.079548      0.133174
      0.69643     11.48620     10.26667         0.032399      0.004042      0.112588
      5.25231      4.36902     10.55380         0.051053     -0.056846      0.148349
      0.71889      4.38308     10.57391        -0.011572     -0.080800      0.131813
      2.82309      9.78705     10.78191        -0.008856     -0.116507      0.336232
      0.73527      0.45343     10.78616        -0.067528      0.012768      0.100865
      5.24791      0.45549     10.88894         0.105430     -0.035134     -0.186393
      3.01318      6.24472     10.96682        -0.004311      0.280637      0.373601
      3.14050     13.27214     11.37905         0.002003     -0.050941      0.040382
      3.12544      2.54387     11.50813        -0.020865     -0.036342      0.115859
      3.96525     13.25746     13.31279         0.062977     -0.028146      0.107616
      3.89518      2.65164     13.48101        -0.011017     -0.006819      0.078474
      6.52676     10.54203     14.32332        -0.043916     -0.066704      0.002192
      0.22151      4.39681     14.43727         0.024203      0.058454     -0.025538
      0.01886      0.21904     14.45948        -0.064465     -0.023243      0.007917
      4.35513      7.11408     14.77784         0.064041      0.008585     -0.112975
      0.78766      8.36884     16.54767         0.051725     -0.001026     -0.022566
      3.69473      0.47662     16.87129        -0.016234     -0.011242      0.004180
      3.88837     11.23883     16.89879        -0.010550      0.000841     -0.016296
      2.91812      4.96245     17.02481        -0.020769     -0.009627      0.016179
      0.58966     12.83761     17.36564        -0.055416      0.026509      0.064741
      0.69591      2.19356     17.55618        -0.023198      0.016774     -0.043041
      6.52549     12.92763     13.17013        -0.031753      0.005877     -0.181209
      6.41640      6.42336     13.17195        -0.036345      0.063521     -0.002752
      6.46177      2.37023     13.22109         0.027103     -0.041418     -0.014231
      4.40717      9.30981     13.35967         0.096672      0.031400      0.072293
      0.90925      8.46952     13.89990        -0.002686     -0.109877      0.087659
      2.81230      4.85564     14.32722         0.012813      0.016719      0.109834
      2.73019      0.45980     14.35516         0.131990      0.106924      0.079348
      2.76310     11.23231     14.47055         0.023591      0.117786      0.060747
      6.47098      4.21141     16.85703         0.021896      0.011027      0.032689
      6.47241      0.16794     16.99532         0.067222     -0.014465     -0.077152
      6.49995     10.68467     16.99094         0.047289      0.030914      0.006604
      4.56254      7.11434     17.37564         0.018552     -0.027836      0.030501
      0.75090      6.16250     18.02793         0.029004     -0.034250     -0.067388
      2.94116     13.23586     18.28065        -0.042618     -0.012651     -0.043853
      2.79561      9.14873     18.11904        -0.032938     -0.105322     -0.059127
      3.08082      2.62727     18.28189        -0.159850      0.009095     -0.023608
      6.65317      9.81805      8.99881        -0.037648     -0.116421      0.084817
      2.97324      7.95932      9.40874        -0.020364     -0.034745     -0.422889
      2.98766     11.64300      9.53154        -0.013903      0.110937     -0.439114
      6.62836      6.10737      9.43055         0.011226      0.166260     -0.155107
      2.98664      4.28880      9.81147         0.002974      0.023766     -0.342530
      6.63895     13.47735      9.75067         0.010652     -0.095680      0.057508
      6.63578      2.37857      9.87848        -0.005672     -0.030753      0.046234
      3.01754      0.51848     10.13547        -0.068349     -0.086194     -0.280276
 -----------------------------------------------------------------------------------
    total drift:                                0.009101      0.019042     -0.044381

 magnetization (x)

# of ion       s       p       d       f       tot
--------------------------------------------------
    1        0.000   0.005  -0.000   0.000   0.006
    2       -0.000  -0.000  -0.000   0.000  -0.000
    3        0.000   0.004  -0.000   0.000   0.005
    4        0.000   0.002  -0.000   0.000   0.002
    5        0.000   0.002  -0.000   0.000   0.002
    6       -0.000  -0.000   0.000   0.000  -0.000
    7        0.000   0.002  -0.000   0.000   0.002
    8        0.000   0.002   0.000   0.000   0.002
    9       -0.000  -0.001   0.000   0.000  -0.001
   10       -0.000  -0.001   0.000   0.000  -0.001
   11        0.000   0.001  -0.000   0.000   0.001
   12        0.000   0.001  -0.000   0.000   0.001
   13        0.000   0.001   0.000   0.000   0.001
   14        0.000   0.001  -0.000   0.000   0.001
   15        0.000   0.002  -0.000   0.000   0.002
   16        0.000   0.002  -0.000   0.000   0.002
   17        0.000   0.004  -0.000   0.000   0.004
   18        0.000   0.004  -0.000   0.000   0.004
   19        0.000   0.000  -0.000   0.000   0.000
   20       -0.000  -0.002   0.000   0.000  -0.002
   21       -0.000  -0.002   0.000   0.000  -0.002
   22        0.000   0.000  -0.000   0.000   0.000
   23        0.000  -0.000   0.000   0.000  -0.000
   24       -0.000  -0.000  -0.000   0.000  -0.000
   25        0.000   0.000  -0.000   0.000   0.000
   26       -0.000  -0.000   0.000   0.000  -0.000
   27       -0.000  -0.000  -0.000   0.000  -0.000
   28       -0.000   0.000   0.000   0.000   0.000
   29        0.000   0.000   0.000   0.000   0.000
   30        0.000   0.000   0.000   0.000   0.000
   31        0.000  -0.000  -0.000   0.000   0.000
   32        0.000  -0.000  -0.000   0.000  -0.000
   33       -0.000   0.000   0.000   0.000   0.000
   34       -0.000  -0.000   0.000   0.000  -0.000
   35       -0.000   0.000   0.000   0.000   0.000
   36        0.000  -0.000  -0.000   0.000  -0.000
   37       -0.000  -0.002   0.000   0.000  -0.002
   38        0.000   0.001  -0.000   0.000   0.001
   39        0.000   0.002  -0.000   0.000   0.002
   40        0.000   0.000   0.000   0.000   0.000
   41        0.000  -0.000   0.000   0.000  -0.000
   42       -0.000   0.000  -0.000   0.000   0.000
   43        0.000  -0.000   0.000   0.000  -0.000
   44       -0.000  -0.000   0.000   0.000  -0.000
   45        0.000   0.000   0.000   0.000   0.000
   46        0.000   0.000   0.000   0.000   0.000
   47       -0.000  -0.000   0.000   0.000  -0.000
   48        0.000   0.000   0.000   0.000   0.000
   49       -0.000   0.000   0.000   0.000   0.000
   50        0.000  -0.000   0.000   0.000  -0.000
   51        0.000   0.000   0.000   0.000   0.000
   52       -0.000  -0.000   0.000   0.000  -0.000
   53       -0.016   0.096  -0.005  -0.982  -0.908
   54        0.016  -0.096   0.005   0.983   0.908
   55       -0.016   0.096  -0.005  -0.982  -0.907
   56       -0.016   0.097  -0.004  -0.984  -0.907
   57       -0.016   0.096  -0.005  -0.983  -0.907
   58        0.016  -0.096   0.006   0.982   0.908
   59       -0.016   0.096  -0.006  -0.982  -0.908
   60        0.016  -0.096   0.004   0.983   0.908
--------------------------------------------------
tot         -0.029   0.221  -0.011  -1.965  -1.784
```

The whole job in r²SCAN+rVV10+U, with the crystal's run, took 359 minutes on a machine with 60 CPU cores. For each point the relaxation's driver returned the following. Its force is the largest on a free atom, after the crystal's are taken off.

| Point | Energy (eV) | Work added back (eV) | Largest force (eV/Å) | Surface energy (J/m²) | Expected further fall (J/m²) | Electronic cycles |
| --- | --- | --- | --- | --- | --- | --- |
| 1 | −959.3005 | −0.0192 | 0.445 | 0.2172 | 0.0067 | 5 |

At the lowest point, γ = (E_slab + W − N e_crystal)/2A = (−959.3005 + (−0.0192) − 60 × (−16.03761))/(2 × 108.30) = 0.01356 eV/Å², or 0.217 J/m². PET-OMat gave 0.208. The largest force on a held atom is 0.47 eV/Å. No step was taken in DFT, so this is its energy at PET-OMat's geometry, and a step is expected to gain 0.0067 J/m².

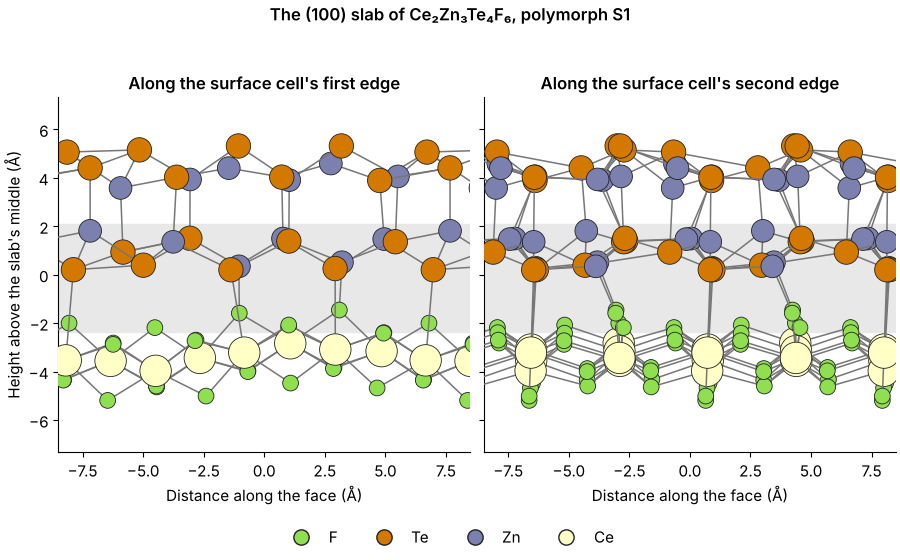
The (100) slab as PET-OMat relaxed it, seen edge on from two directions, with vacuum above and below. The grey band spans the atoms that were held where the crystal has them.

To test the thickness, the same cut is relaxed in PET-OMat with more repeats and a deeper skin of free atoms, in the cut's own symmetry. It returned:

| Atoms | Thickness (Å) | Energy (eV) | Crystal's energy per atom (eV) | γ (J/m²) |
| --- | --- | --- | --- | --- |
| 60 | 10.35 | −298.0133 | −5.013863 | 0.2085 |
| 120 | 22.36 | −598.9549 | −5.013863 | 0.2004 |
| 180 | 34.38 | −899.8293 | −5.013863 | 0.1972 |

To test the mesh, the first point is run again on 4×3×1, with the crystal on 4×3×3. The crystal's energy and then the slab's:

```
  FREE ENERGIE OF THE ION-ELECTRON SYSTEM (eV)
  ---------------------------------------------------
  free  energy   TOTEN  =      -962.25500867 eV

  energy  without entropy=     -962.25500867  energy(sigma->0) =     -962.25500867

  FREE ENERGIE OF THE ION-ELECTRON SYSTEM (eV)
  ---------------------------------------------------
  free  energy   TOTEN  =      -958.73133969 eV

  energy  without entropy=     -958.73133969  energy(sigma->0) =     -958.73133969
```

With −0.0166 eV of work added back, they give 0.2594 J/m² against 0.2172, a change of +0.0422.

Once relaxed it has Te outermost on top and F below. The atom that moved most is Zn 36, by 0.58 Å. The atoms are numbered in the order of VASP's output. In the table x and y lie in the face and z is the height above the slab's middle, all in Å. The move is from the atom's place in the crystal, and a positive outward move is away from the middle. Neighbours are counted out to the bonds' cutoffs.

| Atom | x | y | z | Move | Outward | Neighbours in the crystal, as cut and relaxed |
| --- | --- | --- | --- | --- | --- | --- |
| F 1 | 6.714 | 7.838 | −5.189 | 0.067 | +0.013 | 3, 2, 2 |
| F 2 | 6.713 | 11.899 | −5.009 | 0.089 | −0.038 | 3, 2, 2 |
| F 3 | 6.660 | 4.104 | −4.674 | 0.040 | +0.040 | 2, 2, 2 |
| F 4 | 1.677 | 9.862 | −4.631 | 0.110 | +0.075 | 3, 3, 3 |
| F 5 | 4.295 | 9.847 | −4.593 | 0.101 | +0.077 | 3, 3, 3 |
| F 6 | 6.575 | 0.531 | −4.472 | 0.097 | +0.055 | 2, 2, 2 |
| F 7 | 4.319 | 6.008 | −4.351 | 0.083 | +0.067 | 3, 3, 3 |
| F 8 | 1.648 | 6.027 | −4.329 | 0.081 | +0.064 | 3, 3, 3 |
| F 9 | 4.322 | 13.624 | −4.000 | 0.068 | +0.043 | 3, 3, 3 |
| F 10 | 1.695 | 13.629 | −3.967 | 0.102 | +0.057 | 3, 3, 3 |
| F 11 | 4.312 | 2.300 | −3.873 | 0.017 | +0.008 | 3, 3, 3 |
| F 12 | 1.682 | 2.326 | −3.828 | 0.054 | +0.037 | 3, 3, 3 |
| F 13 | 5.277 | 8.064 | −2.874 | 0.041 | +0.032 | 3, 3, 3 |
| F 14 | 0.669 | 8.065 | −2.820 | 0.052 | +0.052 | 3, 3, 3 |
| F 15 | 5.274 | 11.444 | −2.724 | 0.066 | +0.002 | 3, 3, 3 |
| F 16 | 0.696 | 11.486 | −2.699 | 0.051 | +0.023 | 3, 3, 3 |
| F 17 | 5.252 | 4.369 | −2.412 | 0.058 | +0.044 | 3, 3, 3 |
| F 18 | 0.719 | 4.383 | −2.392 | 0.054 | +0.043 | 3, 3, 3 |
| F 19 | 2.823 | 9.787 | −2.184 | 0.069 | −0.032 | 2, 2, 2 |
| F 20 | 0.735 | 0.453 | −2.179 | 0.071 | +0.063 | 3, 3, 3 |
| F 21 | 5.248 | 0.455 | −2.077 | held |  | 3, 3, 3 |
| F 22 | 3.013 | 6.245 | −1.999 | held |  | 2, 2, 2 |
| F 23 | 3.140 | 13.272 | −1.587 | held |  | 3, 3, 3 |
| F 24 | 3.125 | 2.544 | −1.457 | held |  | 3, 3, 3 |
| Zn 25 | 3.965 | 13.257 | 0.347 | held |  | 4, 4, 4 |
| Zn 26 | 3.895 | 2.652 | 0.515 | held |  | 4, 4, 4 |
| Zn 27 | 6.527 | 10.542 | 1.358 | held |  | 4, 4, 4 |
| Zn 28 | 0.222 | 4.397 | 1.472 | held |  | 4, 4, 4 |
| Zn 29 | 0.019 | 0.219 | 1.494 | held |  | 4, 4, 4 |
| Zn 30 | 4.355 | 7.114 | 1.812 | held |  | 4, 4, 4 |
| Zn 31 | 0.788 | 8.369 | 3.582 | 0.088 | +0.014 | 4, 4, 4 |
| Zn 32 | 3.695 | 0.477 | 3.906 | 0.047 | +0.020 | 4, 4, 4 |
| Zn 33 | 3.888 | 11.239 | 3.933 | 0.117 | +0.025 | 4, 4, 4 |
| Zn 34 | 2.918 | 4.962 | 4.059 | 0.055 | +0.037 | 4, 4, 4 |
| Zn 35 | 0.590 | 12.838 | 4.400 | 0.576 | −0.465 | 4, 3, 3 |
| Zn 36 | 0.696 | 2.194 | 4.591 | 0.585 | −0.442 | 4, 3, 3 |
| Te 37 | 6.525 | 12.928 | 0.205 | held |  | 4, 4, 4 |
| Te 38 | 6.416 | 6.423 | 0.206 | held |  | 5, 5, 5 |
| Te 39 | 6.462 | 2.370 | 0.256 | held |  | 4, 4, 4 |
| Te 40 | 4.407 | 9.310 | 0.394 | held |  | 5, 5, 5 |
| Te 41 | 0.909 | 8.470 | 0.934 | held |  | 5, 5, 5 |
| Te 42 | 2.812 | 4.856 | 1.362 | held |  | 4, 4, 4 |
| Te 43 | 2.730 | 0.460 | 1.390 | held |  | 4, 4, 4 |
| Te 44 | 2.763 | 11.232 | 1.505 | held |  | 4, 4, 4 |
| Te 45 | 6.471 | 4.211 | 3.891 | 0.103 | +0.016 | 4, 4, 4 |
| Te 46 | 6.472 | 0.168 | 4.030 | 0.112 | +0.039 | 4, 4, 4 |
| Te 47 | 6.500 | 10.685 | 4.025 | 0.047 | +0.007 | 4, 4, 4 |
| Te 48 | 4.563 | 7.114 | 4.410 | 0.070 | −0.036 | 5, 5, 5 |
| Te 49 | 0.751 | 6.162 | 5.062 | 0.093 | +0.076 | 5, 5, 5 |
| Te 50 | 2.941 | 13.236 | 5.315 | 0.242 | +0.191 | 4, 3, 3 |
| Te 51 | 2.796 | 9.149 | 5.153 | 0.058 | −0.020 | 5, 4, 4 |
| Te 52 | 3.081 | 2.627 | 5.316 | 0.247 | +0.141 | 4, 3, 3 |
| Ce 53 | 6.653 | 9.818 | −3.967 | 0.152 | +0.152 | 8, 8, 8 |
| Ce 54 | 2.973 | 7.959 | −3.557 | 0.014 | −0.004 | 9, 8, 8 |
| Ce 55 | 2.988 | 11.643 | −3.434 | 0.097 | −0.088 | 9, 8, 8 |
| Ce 56 | 6.628 | 6.107 | −3.535 | 0.131 | +0.123 | 9, 9, 9 |
| Ce 57 | 2.987 | 4.289 | −3.154 | 0.067 | −0.067 | 9, 8, 8 |
| Ce 58 | 6.639 | 13.477 | −3.215 | 0.114 | +0.104 | 9, 9, 9 |
| Ce 59 | 6.636 | 2.379 | −3.087 | 0.018 | +0.015 | 9, 9, 9 |
| Ce 60 | 3.018 | 0.518 | −2.830 | 0.019 | +0.012 | 8, 8, 8 |

These are the cut slab's bonds that have an atom within 2 Å of the outermost ones, with the same pairs of atoms after relaxing.

| Bond | Count | Mean and range as cut (Å) | Relaxed (Å) |
| --- | --- | --- | --- |
| Ce–F | 52 | 2.435 (2.26 to 2.57) | 2.438 (2.24 to 2.57) |
| Ce–Te | 2 | 3.506 (3.37 to 3.64) | 3.613 (3.47 to 3.76) |
| Te–Te | 5 | 3.222 (2.76 to 3.64) | 3.271 (2.76 to 3.66) |
| Zn–Te | 26 | 2.645 (2.59 to 2.77) | 2.656 (2.53 to 2.84) |

The surface stress f is the face's pull on the crystal along it. VASP printed these stresses for the slab's lowest point and then for the crystal, where a negative one is tension. x and y are those of the coordinates above, in which the surface cell's edges are (7.289, 0.000) and (0.000, 14.857) Å.

```
  Direction    XX          YY          ZZ          XY          YZ          ZX
  in kB       0.65087    -1.54490    -0.33451    -0.42723    -0.17680     0.10430

  Direction    XX          YY          ZZ          XY          YZ          ZX
  in kB       4.40952     7.88095     1.08595     0.00000    -0.40943     0.00000
```

With the slab's cell of 2808.3 Å³, and the 1301.0 Å³ that its atoms fill in the crystal, f = −0.01 (σ_slab V_slab − σ_crystal V_crystal)/2A in N/m. So f_xx = −0.01 × (0.651 × 2808.3 − (4.410) × 1301.0)/(2 × 108.30) = 0.18 N/m, and likewise f_yy = 0.67 and f_xy = 0.06. Its principal values are 0.17 and 0.68 N/m. A positive value means that the face would shrink, and each is the mean of the slab's two sides.

At the starting geometry the slab's stress and the crystal's on the finer mesh were:

```
  Direction    XX          YY          ZZ          XY          YZ          ZX
  in kB       0.58606    -1.91467    -0.14944    -0.43602    -0.10773     0.09784

  Direction    XX          YY          ZZ          XY          YZ          ZX
  in kB       5.25348     8.76000     1.90623     0.00000    -0.36040     0.00000
```

There f_xx, f_yy and f_xy are 0.18, 0.67 and 0.06 N/m on the usual mesh, and 0.24, 0.77 and 0.06 on the finer. The largest change of a principal value is 0.10 N/m.

The error bar of this face's principal stresses, in N/m, is 0.101 for the mesh. It leaves out the thickness and the held atoms.

By Tersoff and Hamann's rule, an STM's current follows the density of the states between the Fermi level and the bias, at the tip. The tip is set to follow the density that those states have on average 2.5 Å above the outermost atom, or 8 times their largest near 5 Å if that is more. From VASP's partial densities the program returned:

| States | Window on the slab's zero (eV) | Levels in it | Density followed (e/Å³) | Lowest and highest tip (Å) | Corrugation (Å) |
| --- | --- | --- | --- | --- | --- |
| filled | −1.20 to −0.69 | 12 | 1.54e−05 | 0.03 and 3.17 | 3.14 |
| empty | 0.74 to 1.25 | 28 | 1.33e−04 | 1.12 and 3.20 | 2.08 |

The tip is kept between −2.0 and 5 Å. An image that rests on few levels depends on the k-mesh. A crystal with a gap would have to be doped, or be a thin film on a conductor, to be imaged.

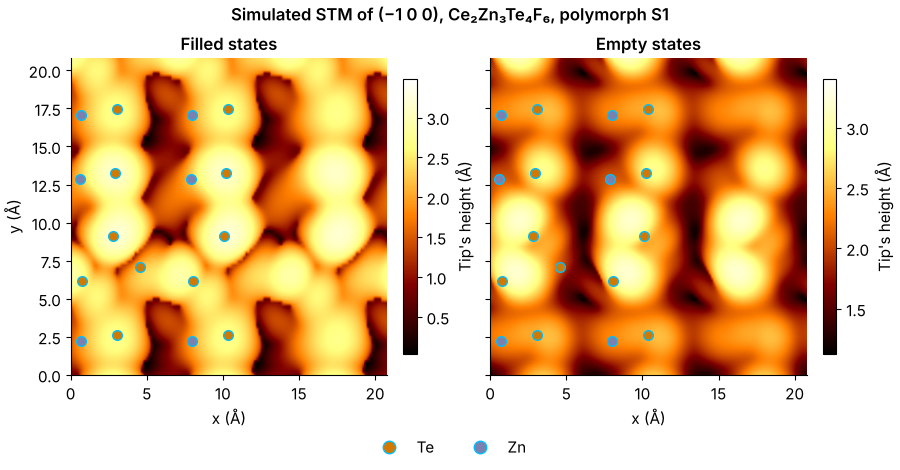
The (100) slab's upper side, which is (−1 0 0), in a simulated constant-current STM, from its filled and empty states within 0.5 eV of the gap. Heights are from the outermost atom, and the atoms within 1.2 Å of that are marked in the left half.

## What the slabs give

| Face | DFT (J/m²) | PET-OMat (J/m²) | Ratio | 2γ in DFT (meV/Å²) |
| --- | --- | --- | --- | --- |
| (100) | 0.217 | 0.208 | 1.04 | 27.1 |

The errors of (100) in J/m² are 0.007 for further relaxation, 0.011 for the thickness and 0.042 for the mesh, which combine as √(0.007² + 0.011² + 0.042²) = 0.044. The error bars cover further relaxation, the thickness and the mesh. They don't cover any difference between the slab's and the crystal's filling of the orbitals or the functional's own error.

The least work that parts the crystal along (100) is that of making two faces, 2γ = 0.434 J/m², or less once the slab is fully relaxed.

## Result

The one face calculated in r²SCAN+rVV10+U, (100), has 0.22 ± 0.04 J/m², with Te outermost on top and F below. Its cut breaks 2 Zn–F bonds and 3 Ce–Te bonds in each surface cell. Making two such faces takes at most 2γ = 0.43 J/m², or 27 meV/Å². PET-OMat gives 0.21 for it. The error bars cover further relaxation, the thickness and the mesh. They don't cover any difference between the slab's and the crystal's filling of the orbitals or the functional's own error. In PET-OMat the 10 faces run from 0.21 to 0.58 J/m².

By PET-OMat's energies the equilibrium crystal has the most area on (100) (44% of its area), (1 1 −1) (13%) and (1 0 −1) (12%), with a mean of 0.35 J/m².

## Limits

The faces are clean, in vacuum and at 0 K, and have the crystal's own composition. A rearrangement that one shake missed, a reconstruction in a larger cell, another termination or adsorbed molecules could lower them. The relaxation of (100) ended with forces of up to 0.45 eV/Å. Its next step was expected to gain 0.007 J/m², and later ones could gain more. (100) has one DFT point, at PET-OMat's geometry. The two sides of (100) differ, so its energy is their mean. In the (100) slab 1 moment ended over 0.7 μB from the crystal's. In PET-OMat an atom moves over 2 Å on (2 0 −1) and (011), which may be a reaction. DFT didn't check that, and the ranking depends on it. (001) has no DFT value, since its run didn't finish. (1 0 −1) has no DFT value, since its run didn't finish.
